# Adsorption of small molecules: Au5I4Cl, polymorph F1

The nominal charges in Au5I4Cl are Au +1, I -1 and Cl -1.

## Set-up

The slabs are cut from F1-219, the ordering of polymorph F1 that stands for the most weight at 300 K, 35%. Its indices are those of the surface energies.

The adsorption energy is E = E_both − E_slab − E_molecule, which is negative where the molecule binds. It bears on how the crystal takes to air, and on its use as a sensor or a catalyst.

The face is (001), on its best cut. It is the upper side of the (001) slab, whose other side differs and isn't searched. It is in a slab of 40 atoms whose surface cell is 9.50 by 9.50 Å at 89.8°, with one molecule in it. The sites are searched in PET-MAD, an open machine-learned potential trained on r²SCAN, with the D3 dispersion correction added. In each try the molecule is turned at random, lowered at a random place until it touches, and relaxed together with 15 of the slab's atoms. Those over 4 Å under the top are held. Water is also started split, as OH and H. A molecule counts as split if its own bonds have changed. After each try the molecule is taken away and the face relaxed again. If that lies over 0.05 eV under the clean face, the molecule has also set off a change of the face, and E_slab is the changed face's energy. A try doesn't count if it gains over 6 eV, if it only swaps an H with the slab, or if the molecule or a piece of it ends over 4.5 Å from the slab.

## The search

PET-MAD returned −118.9863 eV for the clean slab, and the following for the molecules alone.

| Molecule | Energy (eV) | Bonds (Å) |
| --- | --- | --- |
| H₂O | −15.3019 | O–H 0.96, O–H 0.96 |
| CO₂ | −24.7570 | C–O 1.16, C–O 1.16 |
| CO | −16.0395 | O–C 1.13 |
| NH₃ | −20.7768 | N–H 1.01, N–H 1.01, N–H 1.01 |

### H₂O

The contacts are the shortest distance from each of the molecule's elements to the slab, and name the molecule's atom first. The height is its mean above the face's outermost atom.

| Started | Ended | Energy (eV) | E_slab (eV) | Adsorption energy (eV) | Its bonds (Å) | Closest contacts (Å) | Height (Å) | Face's largest move (Å) | Counts |
| --- | --- | --- | --- | --- | --- | --- | --- | --- | --- |
| split | whole | −134.4993 | −118.9863 | −0.211 | O–H 0.96, O–H 0.96 | H–Cl 2.46, O–I 3.38 | 1.55 | 0.15 | yes |
| whole | whole | −134.4981 | −118.9863 | −0.210 | O–H 0.96, O–H 0.96 | H–Cl 2.56, O–I 3.36 | 1.58 | 0.07 | yes |
| whole | whole | −134.4626 | −118.9863 | −0.174 | O–H 0.96, O–H 0.96 | H–I 2.87, O–I 3.33 | 1.88 | 0.07 | yes |
| split | whole | −134.4468 | −118.9863 | −0.159 | O–H 0.96, O–H 0.96 | H–I 3.22, O–I 3.81 | 2.11 | 0.08 | yes |
| whole | whole | −134.4443 | −118.9863 | −0.156 | O–H 0.96, O–H 0.96 | H–Cl 2.58, O–I 3.44 | 2.15 | 0.03 | yes |
| whole | whole | −134.4432 | −118.9863 | −0.155 | O–H 0.96, O–H 0.96 | H–Cl 2.70, O–I 3.51 | 2.25 | 0.06 | yes |
| whole | whole | −134.4430 | −118.9863 | −0.155 | O–H 0.96, O–H 0.96 | H–Cl 2.81, O–I 3.34 | 2.23 | 0.13 | yes |
| whole | whole | −134.4428 | −118.9863 | −0.155 | O–H 0.96, O–H 0.96 | H–Cl 3.09, O–I 3.52 | 1.98 | 0.07 | yes |
| whole | whole | −134.4355 | −118.9863 | −0.147 | O–H 0.96, O–H 0.96 | H–Cl 2.88, O–I 3.39 | 2.40 | 0.05 | yes |
| whole | whole | −134.4146 | −118.9863 | −0.126 | O–H 0.96, O–H 0.96 | H–Cl 2.58, O–Cl 3.54 | 2.45 | 0.06 | yes |
| whole | whole | −134.4019 | −118.9863 | −0.114 | O–H 0.96, O–H 0.96 | H–Cl 2.88, O–Cl 3.47 | 2.52 | 0.08 | yes |
| whole | whole | −134.3836 | −118.9863 | −0.095 | O–H 0.96, O–H 0.96 | H–I 3.19, O–I 3.80 | 2.80 | 0.13 | yes |
| whole | whole | −134.3834 | −118.9863 | −0.095 | O–H 0.96, O–H 0.96 | H–I 3.48, O–I 3.64 | 3.32 | 0.04 | yes |
| whole | whole | −134.3672 | −118.9863 | −0.079 | O–H 0.96, O–H 0.96 | H–I 3.36, O–I 3.67 | 3.36 | 0.06 | yes |
| whole | whole | −134.3627 | −118.9863 | −0.074 | O–H 0.96, O–H 0.96 | H–I 3.28, O–I 3.63 | 3.32 | 0.03 | yes |
| whole | whole | −134.3406 | −118.9863 | −0.052 | O–H 0.96, O–H 0.96 | H–I 3.39, O–I 3.84 | 3.40 | 0.05 | yes |
| split | split | −131.7711 | −118.9863 | 2.517 | O–H 0.97 | H–Au 1.66, O–I 2.10 | 0.22 | 0.41 | yes |
| split | split | −131.7708 | −118.9863 | 2.517 | O–H 0.97 | H–Au 1.66, O–I 2.10 | 0.22 | 0.42 | yes |
| split | split | −131.7462 | −118.9863 | 2.542 | O–H 0.97 | H–Au 1.67, O–I 2.12 | 0.38 | 0.34 | yes |
| split | split | −131.7450 | −118.9863 | 2.543 | O–H 0.97 | H–Au 1.67, O–I 2.12 | 0.35 | 0.32 | yes |
| split | split | −131.7232 | −118.9863 | 2.565 | O–H 0.96 | H–Au 1.69, O–Au 2.16 | −1.17 | 0.40 | yes |
| split | split | −131.7228 | −118.9863 | 2.565 | O–H 0.97 | H–Au 1.70, O–Au 2.21 | −1.09 | 0.37 | yes |
| split | split | −131.6987 | −118.9863 | 2.590 | O–H 0.96 | H–Au 1.69, O–Au 2.21 | −1.12 | 0.36 | yes |
| split | split | −131.6817 | −118.9863 | 2.607 | O–H 0.97 | H–Au 1.70, O–Au 2.23 | −1.20 | 0.35 | yes |
| split | split | −131.5870 | −118.9863 | 2.701 | O–H 0.97 | H–Au 1.67, O–I 2.13 | 0.51 | 0.37 | yes |
| split | split | −131.4275 | −118.9863 | 2.861 | O–H 0.97 | H–Au 1.71, O–I 2.16 | 0.29 | 0.28 | yes |
| split | split | −131.2086 | −118.9863 | 3.080 | O–H 0.97 | H–Au 1.72, O–I 2.13 | 0.45 | 0.23 | yes |
| split | split | −130.8944 | −118.9863 | 3.394 | O–H 0.97 | H–I 1.64, O–I 2.14 | 1.39 | 0.25 | yes |

### CO₂

| Started | Ended | Energy (eV) | E_slab (eV) | Adsorption energy (eV) | Its bonds (Å) | Closest contacts (Å) | Height (Å) | Face's largest move (Å) | Counts |
| --- | --- | --- | --- | --- | --- | --- | --- | --- | --- |
| whole | whole | −144.0524 | −118.9863 | −0.309 | C–O 1.16, C–O 1.16 | C–Cl 3.31, O–Cl 3.44 | 2.68 | 0.04 | yes |
| whole | whole | −144.0486 | −118.9863 | −0.305 | C–O 1.16, C–O 1.16 | C–Cl 3.42, O–Cl 3.51 | 2.93 | 0.09 | yes |
| whole | whole | −144.0383 | −118.9863 | −0.295 | C–O 1.16, C–O 1.16 | O–Cl 3.53, C–I 3.76 | 2.70 | 0.03 | yes |
| whole | whole | −144.0325 | −118.9863 | −0.289 | C–O 1.16, C–O 1.16 | O–I 3.46, C–I 3.98 | 2.72 | 0.03 | yes |
| whole | whole | −144.0292 | −118.9863 | −0.286 | C–O 1.16, C–O 1.16 | C–I 3.73, O–I 3.76 | 3.55 | 0.06 | yes |
| whole | whole | −144.0277 | −118.9863 | −0.284 | C–O 1.16, C–O 1.16 | O–I 3.62, C–I 3.72 | 2.90 | 0.05 | yes |
| whole | whole | −144.0268 | −118.9863 | −0.284 | C–O 1.16, C–O 1.16 | O–I 3.69, C–I 3.76 | 3.06 | 0.05 | yes |
| whole | whole | −144.0251 | −118.9863 | −0.282 | C–O 1.16, C–O 1.16 | O–I 3.70, C–I 3.72 | 3.30 | 0.05 | yes |
| whole | whole | −144.0206 | −118.9863 | −0.277 | C–O 1.16, C–O 1.16 | O–Cl 3.55, C–I 3.77 | 3.25 | 0.04 | yes |
| whole | whole | −144.0172 | −118.9863 | −0.274 | C–O 1.16, C–O 1.16 | O–I 3.73, C–I 3.75 | 3.24 | 0.09 | yes |
| whole | whole | −144.0171 | −118.9863 | −0.274 | C–O 1.16, C–O 1.16 | C–I 3.71, O–I 3.78 | 3.60 | 0.02 | yes |
| whole | whole | −144.0146 | −118.9863 | −0.271 | C–O 1.16, C–O 1.16 | O–I 3.73, C–I 3.74 | 3.48 | 0.12 | yes |
| whole | whole | −144.0130 | −118.9863 | −0.270 | C–O 1.16, C–O 1.16 | O–I 3.72, C–Cl 4.07 | 3.15 | 0.08 | yes |
| whole | whole | −144.0119 | −118.9863 | −0.269 | C–O 1.16, C–O 1.16 | C–I 3.64, O–I 3.77 | 3.61 | 0.07 | yes |

### CO

| Started | Ended | Energy (eV) | E_slab (eV) | Adsorption energy (eV) | Its bonds (Å) | Closest contacts (Å) | Height (Å) | Face's largest move (Å) | Counts |
| --- | --- | --- | --- | --- | --- | --- | --- | --- | --- |
| whole | whole | −135.1704 | −118.9863 | −0.145 | O–C 1.13 | O–I 5.85, C–I 6.39 | 5.90 | 0.08 | no: it left the face |
| whole | whole | −135.1599 | −118.9863 | −0.134 | O–C 1.13 | C–Cl 3.41, O–Cl 3.53 | 2.68 | 0.08 | yes |
| whole | whole | −135.1557 | −118.9863 | −0.130 | O–C 1.13 | O–Cl 3.62, C–I 3.85 | 2.59 | 0.03 | yes |
| whole | whole | −135.1417 | −118.9863 | −0.116 | O–C 1.13 | C–Cl 3.47, O–Cl 3.52 | 2.87 | 0.05 | yes |
| whole | whole | −135.1411 | −118.9863 | −0.115 | O–C 1.13 | O–I 3.63, C–Cl 4.09 | 2.96 | 0.04 | yes |
| whole | whole | −135.1396 | −118.9863 | −0.114 | O–C 1.13 | C–I 3.76, O–I 3.78 | 2.60 | 0.04 | yes |
| whole | whole | −135.1393 | −118.9863 | −0.113 | O–C 1.13 | O–I 3.70, C–I 3.91 | 2.72 | 0.04 | yes |
| whole | whole | −135.1365 | −118.9863 | −0.111 | O–C 1.13 | C–Cl 3.65, O–I 3.67 | 2.71 | 0.09 | yes |
| whole | whole | −135.1343 | −118.9863 | −0.108 | O–C 1.13 | O–Cl 3.49, C–I 3.68 | 2.95 | 0.11 | yes |
| whole | whole | −135.1227 | −118.9863 | −0.097 | O–C 1.13 | O–I 3.74, C–I 3.78 | 3.19 | 0.05 | yes |
| whole | whole | −135.1169 | −118.9863 | −0.091 | O–C 1.13 | C–I 3.66, O–I 3.74 | 3.15 | 0.06 | yes |
| whole | whole | −135.1108 | −118.9863 | −0.085 | O–C 1.13 | C–I 3.83, O–I 4.12 | 3.66 | 0.09 | yes |
| whole | whole | −135.1106 | −118.9863 | −0.085 | O–C 1.13 | O–I 3.86, C–I 4.38 | 3.90 | 0.04 | yes |
| whole | whole | −135.1030 | −118.9863 | −0.077 | O–C 1.13 | C–I 3.92, O–I 4.19 | 3.98 | 0.05 | yes |

### NH₃

| Started | Ended | Energy (eV) | E_slab (eV) | Adsorption energy (eV) | Its bonds (Å) | Closest contacts (Å) | Height (Å) | Face's largest move (Å) | Counts |
| --- | --- | --- | --- | --- | --- | --- | --- | --- | --- |
| whole | whole | −139.9956 | −118.9863 | −0.232 | N–H 1.01, N–H 1.01, N–H 1.01 | H–Cl 3.22, N–I 3.30 | 2.30 | 0.04 | yes |
| whole | whole | −139.9598 | −118.9863 | −0.197 | N–H 1.01, N–H 1.01, N–H 1.01 | H–Cl 3.08, N–I 3.52 | 2.39 | 0.03 | yes |
| whole | whole | −139.9534 | −118.9863 | −0.190 | N–H 1.01, N–H 1.01, N–H 1.01 | H–I 3.32, N–I 3.53 | 2.35 | 0.09 | yes |
| whole | whole | −139.9378 | −118.9863 | −0.175 | N–H 1.01, N–H 1.01, N–H 1.01 | N–I 3.45, H–I 3.47 | 2.81 | 0.16 | yes |
| whole | whole | −139.9226 | −118.9863 | −0.159 | N–H 1.01, N–H 1.01, N–H 1.01 | H–I 3.30, N–Cl 3.59 | 2.40 | 0.05 | yes |
| whole | whole | −139.9105 | −118.9863 | −0.147 | N–H 1.01, N–H 1.01, N–H 1.01 | H–I 3.27, N–I 3.91 | 2.91 | 0.04 | yes |
| whole | whole | −139.9055 | −118.9863 | −0.142 | N–H 1.01, N–H 1.01, N–H 1.01 | H–Cl 2.86, N–Cl 3.42 | 2.70 | 0.16 | yes |
| whole | whole | −139.8725 | −118.9863 | −0.109 | N–H 1.01, N–H 1.01, N–H 1.01 | H–Cl 3.07, N–Cl 3.33 | 2.72 | 0.13 | yes |
| whole | whole | −139.8718 | −118.9863 | −0.109 | N–H 1.01, N–H 1.01, N–H 1.01 | H–Cl 3.18, N–Cl 3.83 | 2.99 | 0.15 | yes |
| whole | whole | −139.8598 | −118.9863 | −0.097 | N–H 1.01, N–H 1.01, N–H 1.01 | H–I 3.53, N–I 3.90 | 3.47 | 0.09 | yes |
| whole | whole | −139.8502 | −118.9863 | −0.087 | N–H 1.01, N–H 1.01, N–H 1.01 | H–I 3.19, N–I 3.71 | 3.35 | 0.05 | yes |
| whole | whole | −139.8488 | −118.9863 | −0.086 | N–H 1.01, N–H 1.01, N–H 1.01 | H–I 3.31, N–I 4.14 | 3.58 | 0.05 | yes |
| whole | whole | −139.8458 | −118.9863 | −0.083 | N–H 1.01, N–H 1.01, N–H 1.01 | H–I 3.29, N–I 3.73 | 3.52 | 0.11 | yes |
| whole | whole | −139.8270 | −118.9863 | −0.064 | N–H 1.01, N–H 1.01, N–H 1.01 | H–I 3.09, N–I 3.98 | 3.97 | 0.06 | yes |

For the most strongly bound try, CO₂, E = −144.0524 − (−118.9863) − (−24.7570) = −0.309 eV. The whole search took 3 minutes on a machine with 60 CPU cores.

## The check in DFT

These lowest tries are run as they are in r²SCAN+rVV10, with a dipole correction, a 600 eV cutoff and a 2×2×1 mesh. Forces remain, since DFT relaxes nothing here and the held atoms never moved. For the clean slab VASP printed:

```
       N       E                     dE             d eps       ncg     rms          rms(c)
DAV:   1    -0.140340727125E+04   -0.14034E+04   -0.15900E+01  3360   0.128E+01    0.134E+01
DAV:   2    -0.140311123804E+04    0.29603E+00   -0.14775E+00  4200   0.954E+00    0.120E+01
DAV:   3    -0.140316622307E+04   -0.54985E-01   -0.97164E-01  4536   0.406E+00    0.256E+00
DAV:   4    -0.140311878234E+04    0.47441E-01   -0.24656E-01  4008   0.410E+00    0.102E+00
DAV:   5    -0.140312374654E+04   -0.49642E-02   -0.55220E-02  3456   0.109E+00    0.444E-01
DAV:   6    -0.140312384630E+04   -0.99761E-04   -0.28431E-03  4408   0.255E-01    0.154E-01
DAV:   7    -0.140312385211E+04   -0.58102E-05   -0.22379E-04  2032   0.108E-01
   1 F= -.14031239E+04 E0= -.14031239E+04  d E =-.316771E-61

  FREE ENERGIE OF THE ION-ELECTRON SYSTEM (eV)
  ---------------------------------------------------
  free  energy   TOTEN  =     -1403.12385211 eV

  energy  without entropy=    -1403.12385211  energy(sigma->0) =    -1403.12385211

 dipolmoment           0.000000      0.000000      0.142946 electrons x Angstroem
```

With CO₂:

```
       N       E                     dE             d eps       ncg     rms          rms(c)
DAV:   1    -0.142869546844E+04   -0.14287E+04   -0.15478E+01  3484   0.139E+01    0.150E+01
DAV:   2    -0.142845793214E+04    0.23754E+00   -0.12321E+00  4552   0.825E+00    0.120E+01
DAV:   3    -0.142855648638E+04   -0.98554E-01   -0.12285E+00  4784   0.474E+00    0.283E+00
DAV:   4    -0.142845733869E+04    0.99148E-01   -0.34771E-01  4360   0.449E+00    0.145E+00
DAV:   5    -0.142846773332E+04   -0.10395E-01   -0.12358E-01  4400   0.103E+00    0.406E-01
DAV:   6    -0.142846734683E+04    0.38650E-03   -0.53558E-03  4304   0.528E-01    0.300E-01
DAV:   7    -0.142846756471E+04   -0.21788E-03   -0.13123E-03  3904   0.162E-01    0.999E-02
DAV:   8    -0.142846754990E+04    0.14804E-04   -0.76633E-05  1848   0.112E-01
   1 F= -.14284675E+04 E0= -.14284675E+04  d E =-.123718E-13

  FREE ENERGIE OF THE ION-ELECTRON SYSTEM (eV)
  ---------------------------------------------------
  free  energy   TOTEN  =     -1428.46754990 eV

  energy  without entropy=    -1428.46754990  energy(sigma->0) =    -1428.46754990

 dipolmoment           0.000000      0.000000      0.148066 electrons x Angstroem

 POSITION                                       TOTAL-FORCE (eV/Angst)
 -----------------------------------------------------------------------------------
      1.43404      4.98166     21.41716        -0.011402      0.016723     -0.134750
      1.53883      6.13125     21.30389         0.010223      0.145001      0.022957
      1.32736      3.83150     21.52533         0.013091     -0.170728      0.067908
      4.83619      9.35612      7.66062         0.007824      0.001761     -0.022033
      5.76459      2.74244     11.54213        -0.009532      0.035397     -0.038252
      0.10366      4.61992     18.40365         0.007166      0.001507      0.046493
      3.79561      6.50144     18.40410        -0.014512     -0.010520      0.051227
      6.73859      5.69892      7.36649         0.004194      0.004375     -0.044784
      1.10345      7.52905      7.41267        -0.021632      0.016902     -0.009995
      8.47227      1.76499      7.47032         0.011002      0.015937     -0.022999
      2.95979      3.56449      7.49045         0.002448      0.027955     -0.048298
      2.02419      0.84482     11.65829        -0.026607      0.012818      0.041627
      7.65415      8.52066     11.67024         0.087618     -0.053231     -0.049377
      9.50983      4.60940     11.70849        -0.061718      0.029381     -0.060060
      3.90210      6.45119     11.71043        -0.016193     -0.059625      0.037743
      6.70483      5.52216     14.31246         0.008645     -0.003827      0.138811
      2.97579      3.66349     14.39648         0.010618     -0.076258      0.159786
      1.01719      7.44241     14.40924        -0.009420      0.066880      0.140679
      8.60544      1.78217     14.42769        -0.031873     -0.099969      0.187032
      4.83056      9.35414     14.45398         0.043633      0.071989      0.125654
      7.61331      8.31326     18.69505         0.017973     -0.023845     -0.149558
      1.93335      0.83020     18.72720         0.000567      0.000451     -0.093983
      5.83222      2.79224     18.73904        -0.007945      0.044555     -0.125818
      3.43534      0.33930      9.55560        -0.011215     -0.004421      0.000285
      6.23166      8.93755      9.55284        -0.003415     -0.004545      0.000798
      5.32040      6.05668      9.54255        -0.010508     -0.002996      0.016554
      0.51248      1.31616      9.55674        -0.000930     -0.003048      0.030450
      8.11985      5.13868      9.54277         0.012665     -0.013627      0.016724
      9.12880      7.96947      9.55374        -0.004126     -0.003355      0.022255
      2.49080      6.99023      9.56396         0.000056      0.000849      0.028884
      1.47751      4.15487      9.57731        -0.009796      0.002018      0.018793
      7.13241      2.29134      9.62691        -0.024843      0.004032      0.008768
      4.37739      3.18875      9.63153         0.027926     -0.016052      0.016695
      7.16475      6.93460     16.50012         0.002493      0.010655      0.016283
      6.26433      4.15587     16.53565        -0.002998      0.003353     -0.013715
      9.11570      3.20315     16.54660        -0.020472     -0.055099     -0.093802
      3.40024      5.09042     16.53344        -0.013421     -0.050690     -0.079462
      0.53866      6.01813     16.53410         0.018283      0.068508     -0.094276
      8.10605      0.29561     16.56624         0.003876      0.005351     -0.018782
      4.31582      7.91466     16.56043         0.031289      0.042877     -0.096925
      2.45329      2.23559     16.56097        -0.006916      0.020168     -0.002036
      1.48815      8.89325     16.56998         0.003085     -0.002769      0.007025
      5.30291      1.31860     16.60169        -0.005202      0.005167     -0.004529
 -----------------------------------------------------------------------------------
    total drift:                                0.039456      0.019047     -0.016409
```

For CO₂ alone:

```
  FREE ENERGIE OF THE ION-ELECTRON SYSTEM (eV)
  ---------------------------------------------------
  free  energy   TOTEN  =       -25.19075556 eV

  energy  without entropy=      -25.19075556  energy(sigma->0) =      -25.19075556
```

So E = −1428.4675 − (−1403.1239) − (−25.1908) = −0.153 eV, against PET-MAD's −0.309. The largest force on the molecule's atoms is 0.18 eV/Å.

With NH₃:

```
       N       E                     dE             d eps       ncg     rms          rms(c)
DAV:   1    -0.142372742528E+04   -0.14237E+04   -0.15220E+01  3368   0.138E+01    0.151E+01
DAV:   2    -0.142351112089E+04    0.21630E+00   -0.11713E+00  4504   0.785E+00    0.119E+01
DAV:   3    -0.142361462266E+04   -0.10350E+00   -0.12513E+00  4576   0.486E+00    0.343E+00
DAV:   4    -0.142350780394E+04    0.10682E+00   -0.36049E-01  4368   0.448E+00    0.158E+00
DAV:   5    -0.142351738101E+04   -0.95771E-02   -0.11966E-01  4320   0.985E-01    0.358E-01
DAV:   6    -0.142351752637E+04   -0.14536E-03   -0.51351E-03  4216   0.520E-01    0.250E-01
DAV:   7    -0.142351771166E+04   -0.18530E-03   -0.60975E-04  3040   0.106E-01    0.878E-02
DAV:   8    -0.142351769695E+04    0.14711E-04   -0.35293E-05  1648   0.799E-02
   1 F= -.14235177E+04 E0= -.14235177E+04  d E =-.521085E-62

  FREE ENERGIE OF THE ION-ELECTRON SYSTEM (eV)
  ---------------------------------------------------
  free  energy   TOTEN  =     -1423.51769695 eV

  energy  without entropy=    -1423.51769695  energy(sigma->0) =    -1423.51769695

 dipolmoment           0.000000      0.000000     -0.065139 electrons x Angstroem

 POSITION                                       TOTAL-FORCE (eV/Angst)
 -----------------------------------------------------------------------------------
      2.68039      3.94448     20.26015        -0.026349      0.052569     -0.064789
      1.89647      3.14766     21.44570        -0.051846      0.071801      0.059621
      3.51302      3.36335     21.53360         0.006939      0.029881      0.053221
      2.74884      3.16317     20.90096         0.029660     -0.092261     -0.039107
      4.83619      9.35612      7.66062         0.007254      0.001970     -0.020530
      5.76459      2.74244     11.54213        -0.010201      0.035412     -0.037934
      0.12955      4.60468     18.41736         0.018905     -0.006082      0.019282
      3.81318      6.48543     18.41944        -0.004099     -0.017299      0.012822
      6.73859      5.69892      7.36649         0.003741      0.004751     -0.044722
      1.10345      7.52905      7.41267        -0.021746      0.016951     -0.009702
      8.47227      1.76499      7.47032         0.010484      0.016103     -0.023250
      2.95979      3.56449      7.49045         0.001931      0.028255     -0.048200
      2.02419      0.84482     11.65829        -0.026698      0.012216      0.041903
      7.65415      8.52066     11.67024         0.088036     -0.052781     -0.050361
      9.50983      4.60940     11.70849        -0.062373      0.028596     -0.064127
      3.90210      6.45119     11.71043        -0.017065     -0.059413      0.038326
      6.70483      5.52216     14.31246         0.022333      0.013830      0.148170
      2.97579      3.66349     14.39648         0.011991     -0.066913      0.161994
      1.01719      7.44241     14.40924        -0.036543      0.010791      0.132764
      8.60544      1.78217     14.42769        -0.024175     -0.094283      0.193398
      4.83056      9.35414     14.45398         0.042654      0.039384      0.146655
      7.61854      8.31243     18.69845        -0.008507      0.002804     -0.136454
      1.99187      0.80089     18.72141        -0.005760     -0.012085     -0.198625
      5.82430      2.79570     18.73867         0.062976      0.019592     -0.178483
      3.43534      0.33930      9.55560        -0.011737     -0.004056      0.000478
      6.23166      8.93755      9.55284        -0.004325     -0.004659      0.001408
      5.32040      6.05668      9.54255        -0.010688     -0.002801      0.017119
      0.51248      1.31616      9.55674        -0.001681     -0.002617      0.030504
      8.11985      5.13868      9.54277         0.012374     -0.013594      0.016870
      9.12880      7.96947      9.55374        -0.004108     -0.003597      0.023176
      2.49080      6.99023      9.56396        -0.001164      0.000814      0.028488
      1.47751      4.15487      9.57731        -0.010979      0.002020      0.018873
      7.13241      2.29134      9.62691        -0.024401      0.004447      0.009044
      4.37739      3.18875      9.63153         0.026936     -0.015044      0.017060
      7.16863      6.93722     16.50303         0.002273     -0.018651     -0.018286
      6.28632      4.15090     16.53216        -0.015937     -0.011419      0.023629
      9.13409      3.18833     16.55513        -0.020484     -0.034615     -0.086146
      3.40729      5.08599     16.53589        -0.008077     -0.046576     -0.072808
      0.53896      6.00404     16.53215         0.024079      0.062234     -0.089150
      8.10766      0.29318     16.56412         0.021909      0.005705     -0.008137
      4.32172      7.90328     16.56011         0.020250      0.044461     -0.091996
      2.46466      2.22386     16.55407         0.000493      0.028788      0.030529
      1.48688      8.87203     16.58338         0.006492      0.011777      0.054793
      5.31214      1.31617     16.59833        -0.012770      0.013593      0.002683
 -----------------------------------------------------------------------------------
    total drift:                                0.062540      0.008290      0.004186
```

For NH₃ alone:

```
  FREE ENERGIE OF THE ION-ELECTRON SYSTEM (eV)
  ---------------------------------------------------
  free  energy   TOTEN  =       -20.19720939 eV

  energy  without entropy=      -20.19720939  energy(sigma->0) =      -20.19720939
```

So E = −1423.5177 − (−1403.1239) − (−20.1972) = −0.197 eV, against PET-MAD's −0.232. The largest force on the molecule's atoms is 0.11 eV/Å.

With H₂O:

```
       N       E                     dE             d eps       ncg     rms          rms(c)
DAV:   1    -0.141872864296E+04   -0.14187E+04   -0.16163E+01  3560   0.132E+01    0.144E+01
DAV:   2    -0.141843216882E+04    0.29647E+00   -0.14384E+00  4440   0.917E+00    0.123E+01
DAV:   3    -0.141851619211E+04   -0.84023E-01   -0.12042E+00  4696   0.459E+00    0.196E+00
DAV:   4    -0.141843639217E+04    0.79800E-01   -0.31827E-01  4208   0.454E+00    0.130E+00
DAV:   5    -0.141844535645E+04   -0.89643E-02   -0.10126E-01  4368   0.108E+00    0.467E-01
DAV:   6    -0.141844491033E+04    0.44612E-03   -0.42019E-03  4152   0.451E-01    0.208E-01
DAV:   7    -0.141844509168E+04   -0.18135E-03   -0.12522E-03  3688   0.165E-01    0.889E-02
DAV:   8    -0.141844511022E+04   -0.18541E-04   -0.89469E-05  1928   0.114E-01
   1 F= -.14184451E+04 E0= -.14184451E+04  d E =-.380515E-68

  FREE ENERGIE OF THE ION-ELECTRON SYSTEM (eV)
  ---------------------------------------------------
  free  energy   TOTEN  =     -1418.44511022 eV

  energy  without entropy=    -1418.44511022  energy(sigma->0) =    -1418.44511022

 dipolmoment           0.000000      0.000000      0.256383 electrons x Angstroem

 POSITION                                       TOTAL-FORCE (eV/Angst)
 -----------------------------------------------------------------------------------
      3.21495      4.37994     20.56533         0.054736      0.054327     -0.011276
      1.90939      4.07275     19.85684        -0.057258      0.038685     -0.072288
      2.57547      3.67764     20.42875        -0.013030     -0.067400      0.059224
      4.83619      9.35612      7.66062         0.008028      0.003594     -0.021172
      5.76459      2.74244     11.54213        -0.010196      0.037316     -0.035032
      9.50133      4.65534     18.41506         0.026756     -0.007375      0.035018
      3.75316      6.51092     18.41631        -0.008564     -0.017943      0.015080
      6.73859      5.69892      7.36649         0.004302      0.006237     -0.043333
      1.10345      7.52905      7.41267        -0.021327      0.018563     -0.008617
      8.47227      1.76499      7.47032         0.011211      0.017630     -0.021660
      2.95979      3.56449      7.49045         0.002454      0.029647     -0.046621
      2.02419      0.84482     11.65829        -0.026247      0.014640      0.042927
      7.65415      8.52066     11.67024         0.087948     -0.050835     -0.048405
      9.50983      4.60940     11.70849        -0.062268      0.030542     -0.060795
      3.90210      6.45119     11.71043        -0.016505     -0.058044      0.037521
      6.70483      5.52216     14.31246        -0.000021      0.012305      0.153814
      2.97579      3.66349     14.39648        -0.006245     -0.054258      0.170705
      1.01719      7.44241     14.40924        -0.020115      0.054786      0.126553
      8.60544      1.78217     14.42769        -0.025626     -0.094403      0.181195
      4.83056      9.35414     14.45398         0.023932      0.055430      0.123278
      7.55885      8.33525     18.69692        -0.001134     -0.067648     -0.189400
      1.91191      0.83700     18.72150         0.009655     -0.047572     -0.149206
      5.78697      2.80645     18.73533         0.019598      0.025371     -0.186180
      3.43534      0.33930      9.55560        -0.011686     -0.002724      0.000793
      6.23166      8.93755      9.55284        -0.002431     -0.003302      0.001511
      5.32040      6.05668      9.54255        -0.009700     -0.000987      0.017280
      0.51248      1.31616      9.55674        -0.000331     -0.001294      0.031539
      8.11985      5.13868      9.54277         0.013495     -0.011586      0.018050
      9.12880      7.96947      9.55374        -0.003554     -0.001766      0.023223
      2.49080      6.99023      9.56396         0.000002      0.002156      0.030280
      1.47751      4.15487      9.57731        -0.009597      0.003620      0.019293
      7.13241      2.29134      9.62691        -0.023572      0.005559      0.009491
      4.37739      3.18875      9.63153         0.027775     -0.013842      0.018148
      7.13372      6.95278     16.49810        -0.003240     -0.010107      0.006337
      6.24380      4.15686     16.53073        -0.007468      0.023001     -0.001540
      9.08777      3.20632     16.55226         0.001693     -0.034257     -0.083624
      3.37034      5.09462     16.53936        -0.003787     -0.046407     -0.064462
      0.50024      6.02263     16.52768         0.022991      0.048774     -0.076386
      8.08013      0.30478     16.56567         0.018432      0.005805     -0.008098
      4.28672      7.91506     16.55537         0.030054      0.041847     -0.075345
      2.43234      2.24541     16.56118        -0.000049      0.031520      0.024422
      1.46078      8.88785     16.57929         0.000839      0.013288      0.049565
      5.28389      1.32466     16.59867        -0.019949      0.017104      0.008196
 -----------------------------------------------------------------------------------
    total drift:                                0.026644     -0.056161     -0.056236
```

For H₂O alone:

```
  FREE ENERGIE OF THE ION-ELECTRON SYSTEM (eV)
  ---------------------------------------------------
  free  energy   TOTEN  =       -15.06444121 eV

  energy  without entropy=      -15.06444121  energy(sigma->0) =      -15.06444121
```

So E = −1418.4451 − (−1403.1239) − (−15.0644) = −0.257 eV, against PET-MAD's −0.211. The largest force on the molecule's atoms is 0.10 eV/Å.

## Result

| Molecule | PET-MAD (eV) | DFT at that geometry, where checked (eV) | Closest contacts (Å) |
| --- | --- | --- | --- |
| CO₂ | −0.31 | −0.15 | C–Cl 3.31, O–Cl 3.44 |
| NH₃ | −0.23 | −0.20 | H–Cl 3.22, N–I 3.30 |
| H₂O | −0.21 | −0.26 | H–Cl 2.46, O–I 3.38 |
| CO | −0.13 |  | C–Cl 3.41, O–Cl 3.53 |
| H₂O, split | 2.52 |  | H–Au 1.66, O–I 2.10 |

DFT differs from PET-MAD by +0.16, +0.04 and −0.05 eV. The largest in size, 0.16 eV, is taken as PET-MAD's error bar for the molecules that were checked.

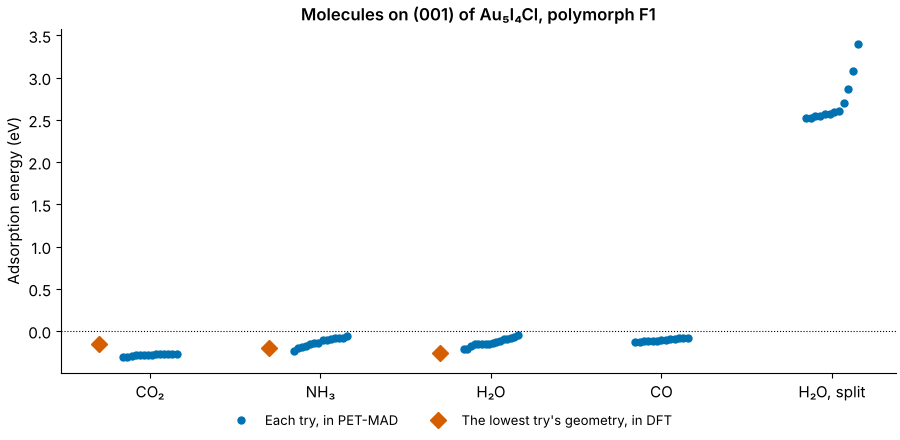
The adsorption energy at the end of each try that counts. Below zero the molecule is bound.

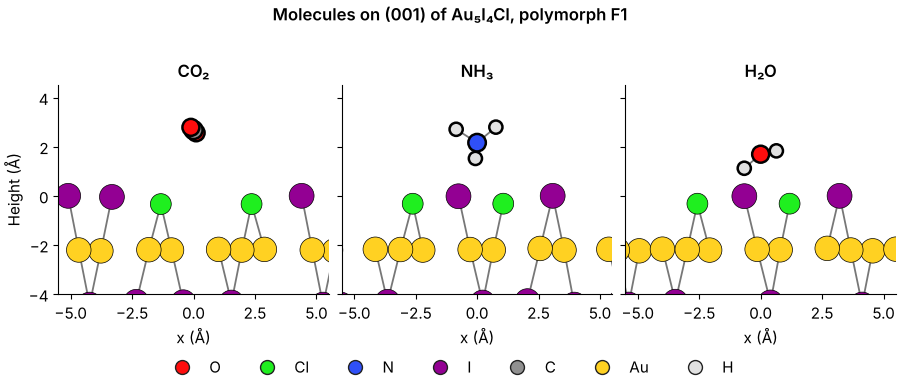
The geometries of the most strongly bound molecules in PET-MAD, seen along y, with a slice of the slab 7.2 Å deep. The molecule's atoms have heavy outlines and are drawn in front, and heights are from the face's outermost atom, which can lie outside the slice.

## Limits

These are static energies at 0 K for one molecule in each cell, with no zero-point energy or entropy. No barrier to splitting was calculated, and a search from random starts can miss the lowest site. Molecules with a spin, such as O₂, were left out, as PET-MAD has none. CO₂ was only started straight, and its lowest try stayed nearly so. Bent and bonded to the face, it might bind far more strongly. Spin–orbit coupling is left out, though it is strong in Au.
